# Charges and bonding: Fr3Pd5, polymorph S53

Fr3Pd5 is treated as an alloy, with no charges.

It is one ordered structure, in space group P1.

Bader's analysis divides space at the surfaces across which the electron density has no gradient, so that each nucleus has a basin. The basins were found in the density of all electrons, rebuilt from the projector-augmented waves, with the weights of Yu and Trinkle in critic2. The smooth valence density was then added up in them, since a grid can't resolve the cusps at the nuclei.

The cell has 16 atoms, and these vectors in Å, which fix the axes x, y and z and all fractional coordinates: a₁ = (5.2212, 0.0090, 0.0008); a₂ = (-0.0354, 9.5380, -0.0234); a₃ = (-1.5000, -0.9513, 11.3972). The density is that of r²SCAN+rVV10 in VASP at 600 eV, on a 7×4×3 mesh of k-points, and is tabulated on a grid of 80×144×180 points.

```
       N       E                     dE             d eps       ncg     rms          rms(c)
DAV:   1    -0.582134821220E+03   -0.58213E+03   -0.50246E+00 16596   0.167E+01    0.391E+00
DAV:   2    -0.582393085354E+03   -0.25826E+00   -0.51589E+00 19312   0.237E+01    0.633E+00
DAV:   3    -0.581854668326E+03    0.53842E+00   -0.19679E+00 18344   0.136E+01    0.242E+00
DAV:   4    -0.581881251338E+03   -0.26583E-01   -0.46763E-01 20304   0.507E+00    0.157E+00
DAV:   5    -0.581873711299E+03    0.75400E-02   -0.11087E-01 17408   0.355E+00    0.645E-01
DAV:   6    -0.581875465204E+03   -0.17539E-02   -0.51296E-02 17992   0.264E+00    0.565E-01
DAV:   7    -0.581872598136E+03    0.28671E-02   -0.21007E-02 18952   0.177E+00    0.282E-01
DAV:   8    -0.581872857257E+03   -0.25912E-03   -0.53630E-03 20836   0.622E-01    0.144E-01
DAV:   9    -0.581872924377E+03   -0.67120E-04   -0.11256E-03 20568   0.304E-01    0.584E-02
DAV:  10    -0.581872937350E+03   -0.12973E-04   -0.30699E-04 19448   0.208E-01    0.381E-02
DAV:  11    -0.581872944563E+03   -0.72131E-05   -0.81558E-05 15728   0.997E-02    0.190E-02
DAV:  12    -0.581872952414E+03   -0.78507E-05   -0.21174E-05  9760   0.395E-02    0.732E-03
DAV:  13    -0.581872954327E+03   -0.19126E-05   -0.53640E-06  6844   0.322E-02
   1 F= -.58187295E+03 E0= -.58185218E+03  d E =-.415565E-01
```

This is critic2's table, with the atoms in order of atomic number. Volumes are in bohr³, each of 0.14818 Å³. The last column has the valence electrons in each basin, and the columns cp, ncp and mult, which label the sites, aren't used. Nor are Pop and Lap, the sums of the whole density and its Laplacian, which the cusps spoil.

```
* Integrated atomic properties
# Integrable properties 1 to 4
# Id   cp   ncp   Name  Z   mult     Volume            Pop             Lap          electrons
  1    1    1      Pd   46  --   1.56021394E+02  4.47930827E+01 -5.34886030E-01  1.83454652E+01
  2    2    2      Pd   46  --   1.54461901E+02  4.45929182E+01 -3.75200737E-01  1.83457969E+01
  3    3    3      Pd   46  --   1.50766895E+02  4.49373319E+01 -2.02030538E-01  1.83477707E+01
  4    4    4      Pd   46  --   1.53807596E+02  4.56773976E+01  5.94167442E-01  1.83450319E+01
  5    5    5      Pd   46  --   1.56915767E+02  4.51943792E+01 -5.57369927E-01  1.83432243E+01
  6    6    6      Pd   46  --   1.56865489E+02  4.46988322E+01  2.56844672E+00  1.83451589E+01
  7    7    7      Pd   46  --   1.53964664E+02  4.54926918E+01  1.38744567E-01  1.83462149E+01
  8    8    8      Pd   46  --   1.51164084E+02  4.46625315E+01 -1.73775193E-01  1.83478344E+01
  9    9    9      Pd   46  --   1.55877872E+02  4.53479221E+01  9.39112739E-01  1.83441183E+01
  10   10   10     Pd   46  --   1.54154168E+02  4.48301700E+01  4.23053769E-01  1.83439464E+01
  11   11   11     Fr   87  --   3.79091647E+02  8.11493449E+01  6.04324618E+00  8.42359433E+00
  12   12   12     Fr   87  --   3.82119050E+02  8.35049225E+01 -2.38180875E-01  8.42426937E+00
  13   13   13     Fr   87  --   3.81992737E+02  8.27394971E+01  2.64559922E-01  8.42343965E+00
  14   14   14     Fr   87  --   3.79767945E+02  7.90611058E+01 -5.85460990E-01  8.42431338E+00
  15   15   15     Fr   87  --   3.78977805E+02  7.91607837E+01 -3.83213140E-01  8.42477208E+00
  16   16   16     Fr   87  --   3.83625157E+02  1.31032243E+02 -7.92121391E+00  8.42504761E+00
------------------------------------------------------------------------------------------------
  Sum                            3.82957417E+03  9.86875154E+02 -2.08659756E-11  2.33999998E+02
```

critic2 took 6.7 s, reading the grids included, with 16 threads (AMD EPYC).

The basins hold 234.000 of the cell's 234 valence electrons, and fill 567.48 of its 567.48 Å³. An atom's charge is the valence count that the calculation gives it, less the electrons N in its basin. Its radius is that of a sphere of the basin's volume.

| Site | Atoms | Fractional position | Valence | N | Charge (e) | Volume (Å³) | Radius (Å) |
| --- | --- | --- | --- | --- | --- | --- | --- |
| Fr1 | 1 | 0.941 0.768 0.393 | 9 | 8.424 | +0.576 | 56.18 | 2.38 |
| Fr2 | 1 | 0.712 0.182 0.009 | 9 | 8.424 | +0.576 | 56.62 | 2.38 |
| Fr3 | 1 | 0.423 0.182 0.347 | 9 | 8.423 | +0.577 | 56.61 | 2.38 |
| Fr4 | 1 | 0.555 0.767 0.720 | 9 | 8.424 | +0.576 | 56.28 | 2.38 |
| Fr5 | 1 | 0.043 0.184 0.676 | 9 | 8.425 | +0.575 | 56.16 | 2.38 |
| Fr6 | 1 | 0.226 0.771 0.055 | 9 | 8.425 | +0.575 | 56.85 | 2.39 |
| Pd1 | 1 | 0.442 0.509 0.322 | 18 | 18.346 | -0.346 | 23.12 | 1.77 |
| Pd2 | 1 | 0.845 0.496 0.920 | 18 | 18.346 | -0.346 | 22.89 | 1.76 |
| Pd3 | 1 | 0.245 0.479 0.521 | 18 | 18.348 | -0.348 | 22.34 | 1.75 |
| Pd4 | 1 | 0.049 0.512 0.723 | 18 | 18.345 | -0.345 | 22.79 | 1.76 |
| Pd5 | 1 | 0.649 0.503 0.123 | 18 | 18.343 | -0.343 | 23.25 | 1.77 |
| Pd6 | 1 | 0.147 0.449 0.119 | 18 | 18.345 | -0.345 | 23.24 | 1.77 |
| Pd7 | 1 | 0.547 0.439 0.718 | 18 | 18.346 | -0.346 | 22.82 | 1.76 |
| Pd8 | 1 | 0.744 0.471 0.520 | 18 | 18.348 | -0.348 | 22.40 | 1.75 |
| Pd9 | 1 | 0.940 0.442 0.317 | 18 | 18.344 | -0.344 | 23.10 | 1.77 |
| Pd10 | 1 | 0.344 0.458 0.918 | 18 | 18.344 | -0.344 | 22.84 | 1.76 |

For an error bar the charges were found again in r²SCAN with lighter settings: 500 eV, a 5×3×2 mesh, a grid of 64×120×144 points and no rVV10.

```
* Integrated atomic properties
# Integrable properties 1 to 4
# Id   cp   ncp   Name  Z   mult     Volume            Pop             Lap          electrons
  1    1    1      Pd   46  --   1.55762831E+02  4.48963440E+01  6.02723228E+00  1.83486567E+01
  2    2    2      Pd   46  --   1.54126096E+02  4.43598051E+01  7.22837482E+00  1.83461660E+01
  3    3    3      Pd   46  --   1.50430750E+02  4.44693685E+01  6.28006615E-01  1.83468400E+01
  4    4    4      Pd   46  --   1.53539049E+02  4.53528585E+01 -2.72726483E-01  1.83485952E+01
  5    5    5      Pd   46  --   1.56578589E+02  4.40752742E+01 -8.67476794E-02  1.83446996E+01
  6    6    6      Pd   46  --   1.56547183E+02  4.49798376E+01  3.10762323E+00  1.83466639E+01
  7    7    7      Pd   46  --   1.53705188E+02  4.47471493E+01  3.62477777E+00  1.83496957E+01
  8    8    8      Pd   46  --   1.50825507E+02  4.42914020E+01 -3.90877363E-01  1.83468204E+01
  9    9    9      Pd   46  --   1.55613457E+02  4.52295782E+01  6.15745203E-01  1.83473133E+01
  10   10   10     Pd   46  --   1.53815507E+02  5.93096342E+01 -1.15643725E+01  1.83445094E+01
  11   11   11     Fr   87  --   3.79610659E+02  7.98727025E+01 -1.08865263E+00  8.42128418E+00
  12   12   12     Fr   87  --   3.82628863E+02  7.94695192E+01 -2.94774990E+00  8.42149311E+00
  13   13   13     Fr   87  --   3.82447315E+02  1.19657098E+02 -2.29414250E+00  8.42054606E+00
  14   14   14     Fr   87  --   3.80298490E+02  7.94780518E+01 -2.15545504E-01  8.42199853E+00
  15   15   15     Fr   87  --   3.79546821E+02  8.12871585E+01 -2.57195604E+00  8.42273458E+00
  16   16   16     Fr   87  --   3.84097868E+02  7.90836443E+01  2.01010729E-01  8.42198500E+00
------------------------------------------------------------------------------------------------
  Sum                            3.82957417E+03  9.80559426E+02  5.68037284E-12  2.34000002E+02
```

critic2 took 3.7 s, reading the grids included, with 16 threads (AMD EPYC).

The error bar is the size of the change in each element's mean. It covers the settings, but neither the functional nor the choice of how to divide space.

| Element | First run (e) | Lighter settings (e) | ± |
| --- | --- | --- | --- |
| Fr | +0.576 | +0.578 | 0.003 |
| Pd | -0.345 | -0.347 | 0.002 |

Hirshfeld's rule divides space otherwise. It shares the density at each point among the atoms in proportion to their free, neutral densities, and usually gives smaller charges. Here it was applied to the smooth valence density of the first run.

```
* Integrated atomic properties
# Integrable properties 1 to 4
# Id   cp   ncp   Name  Z   mult     Volume            Pop             Lap          electrons
  1    1    1      Pd   46  --   1.31460861E+02  4.45160351E+01 -6.79901845E-01  1.80674116E+01
  2    2    2      Pd   46  --   1.31260935E+02  4.43177723E+01 -6.62783275E-01  1.80701100E+01
  3    3    3      Pd   46  --   1.29693784E+02  4.46618723E+01 -6.65177364E-01  1.80720306E+01
  4    4    4      Pd   46  --   1.30144205E+02  4.54004563E+01 -6.94673585E-01  1.80668276E+01
  5    5    5      Pd   46  --   1.32413104E+02  4.49207669E+01 -6.61035879E-01  1.80689427E+01
  6    6    6      Pd   46  --   1.32246776E+02  4.44231172E+01 -6.63413395E-01  1.80687414E+01
  7    7    7      Pd   46  --   1.30185663E+02  4.52145050E+01 -6.96101804E-01  1.80667657E+01
  8    8    8      Pd   46  --   1.29858600E+02  4.43869266E+01 -6.64998990E-01  1.80719621E+01
  9    9    9      Pd   46  --   1.31508208E+02  4.50725658E+01 -6.79674879E-01  1.80677495E+01
  10   10   10     Pd   46  --   1.31239737E+02  4.45567319E+01 -6.60388979E-01  1.80699882E+01
  11   11   11     Fr   87  --   4.18600050E+02  8.16097386E+01  1.12312471E+00  8.88521619E+00
  12   12   12     Fr   87  --   4.22030801E+02  8.39632466E+01  1.11527885E+00  8.88387899E+00
  13   13   13     Fr   87  --   4.20662579E+02  8.31986120E+01  1.11823872E+00  8.88375175E+00
  14   14   14     Fr   87  --   4.17778054E+02  7.95216532E+01  1.12858322E+00  8.88610628E+00
  15   15   15     Fr   87  --   4.17457660E+02  7.96211562E+01  1.12799494E+00  8.88640663E+00
  16   16   16     Fr   87  --   4.23033157E+02  1.31489998E+02  1.11492955E+00  8.88410874E+00
------------------------------------------------------------------------------------------------
  Sum                            3.82957417E+03  9.86875154E+02  3.24248695E-09  2.33999998E+02
```

critic2 took 18.1 s, reading the grids included, with 16 threads (AMD EPYC).

| Element | Valence | Mean N | Hirshfeld charge (e) | Bader charge (e) |
| --- | --- | --- | --- | --- |
| Fr | 9 | 8.885 | +0.115 | +0.576 |
| Pd | 18 | 18.069 | -0.069 | -0.345 |

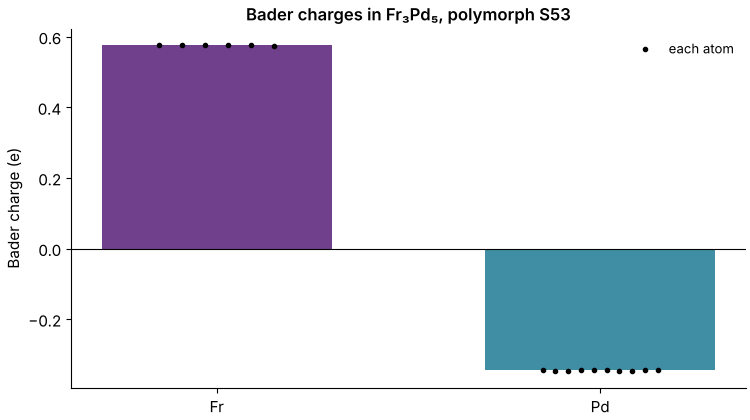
The Bader charge of each atom (dots) and each element's mean (bars).

Neighbours are pairs with no third atom in the sphere that they span, and within 1.2 times either atom's nearest distance, with each distance scaled by the two covalent radii. A contact with under a fifth of the density of the densest one between the same elements is left out, as is one whose line dips twice. Along each pair's straight line the density of all electrons was interpolated, and its least value found. That lies close to the bond critical point of an unbent bond. It is low where closed shells touch, and higher where electrons are shared. Its place divides the distance into two radii.

| Pair | Distance (Å) | In the cell | Least density (e/Å³) | First radius (Å) | Second radius (Å) |
| --- | --- | --- | --- | --- | --- |
| Pd3–Pd8 | 2.609 | 1 | 0.379 | 1.30 | 1.30 |
| Pd3–Pd8 | 2.614 | 1 | 0.376 | 1.31 | 1.31 |
| Pd10–Pd2 | 2.636 | 2 | 0.366 | 1.32 | 1.32 |
| Pd5–Pd9 | 2.643 | 1 | 0.363 | 1.32 | 1.32 |
| Pd1–Pd6 | 2.645 | 1 | 0.362 | 1.32 | 1.32 |
| Pd10–Pd4 | 2.647 | 1 | 0.361 | 1.32 | 1.32 |
| Pd2–Pd7 | 2.649 | 1 | 0.360 | 1.32 | 1.32 |
| Pd3–Pd7 | 2.650 | 1 | 0.361 | 1.32 | 1.32 |
| Pd4–Pd8 | 2.651 | 1 | 0.360 | 1.33 | 1.33 |
| Pd2–Pd4 | 2.653 | 1 | 0.354 | 1.33 | 1.33 |
| Pd10–Pd7 | 2.654 | 1 | 0.353 | 1.33 | 1.33 |
| Pd1–Pd5 | 2.655 | 1 | 0.351 | 1.33 | 1.33 |
| Pd1–Pd8 | 2.656 | 1 | 0.358 | 1.33 | 1.33 |
| Pd6–Pd9 | 2.656 | 1 | 0.351 | 1.33 | 1.33 |
| Pd3–Pd9 | 2.658 | 1 | 0.357 | 1.33 | 1.33 |
| Pd5–Pd6 | 2.658 | 1 | 0.355 | 1.33 | 1.33 |
| Pd3–Pd4 | 2.659 | 1 | 0.352 | 1.33 | 1.33 |
| Pd5–Pd6 | 2.660 | 1 | 0.354 | 1.33 | 1.33 |
| Pd7–Pd8 | 2.661 | 1 | 0.351 | 1.33 | 1.33 |
| Pd10–Pd6 | 2.666 | 1 | 0.348 | 1.33 | 1.33 |
| Pd2–Pd5 | 2.668 | 1 | 0.346 | 1.33 | 1.33 |
| Pd8–Pd9 | 2.669 | 1 | 0.347 | 1.33 | 1.33 |
| Pd1–Pd3 | 2.670 | 1 | 0.346 | 1.33 | 1.33 |
| Pd10–Pd5 | 2.675 | 1 | 0.348 | 1.34 | 1.34 |
| Pd2–Pd6 | 2.678 | 1 | 0.346 | 1.34 | 1.34 |
| Fr5–Pd4 | 3.125 | 1 | 0.184 | 1.62 | 1.50 |
| Fr4–Pd7 | 3.126 | 1 | 0.183 | 1.63 | 1.50 |
| Fr1–Pd9 | 3.160 | 1 | 0.173 | 1.64 | 1.52 |
| Fr3–Pd1 | 3.161 | 1 | 0.173 | 1.64 | 1.52 |
| Fr6–Pd6 | 3.253 | 1 | 0.149 | 1.66 | 1.59 |
| Fr2–Pd5 | 3.264 | 1 | 0.146 | 1.66 | 1.60 |
| Fr2–Pd2 | 3.349 | 1 | 0.129 | 1.71 | 1.64 |
| Fr6–Pd10 | 3.357 | 1 | 0.127 | 1.71 | 1.64 |
| Fr2–Pd10 | 3.417 | 1 | 0.115 | 1.74 | 1.67 |
| Fr6–Pd2 | 3.423 | 1 | 0.114 | 1.75 | 1.68 |
| Fr6–Pd5 | 3.456 | 1 | 0.108 | 1.76 | 1.69 |
| Fr2–Pd6 | 3.462 | 1 | 0.107 | 1.77 | 1.70 |
| Fr1–Pd8 | 3.512 | 1 | 0.103 | 1.79 | 1.72 |
| Fr1–Pd3 | 3.521 | 1 | 0.100 | 1.80 | 1.73 |
| Fr3–Pd3 | 3.529 | 1 | 0.100 | 1.80 | 1.73 |
| Fr5–Pd7 | 3.540 | 1 | 0.096 | 1.81 | 1.73 |
| Fr3–Pd9 | 3.544 | 1 | 0.095 | 1.81 | 1.74 |
| Fr3–Pd8 | 3.545 | 1 | 0.097 | 1.81 | 1.74 |
| Fr4–Pd4 | 3.549 | 1 | 0.095 | 1.81 | 1.74 |
| Fr1–Pd1 | 3.554 | 1 | 0.094 | 1.81 | 1.74 |
| Fr4–Pd4 | 3.597 | 1 | 0.089 | 1.83 | 1.76 |
| Fr5–Pd7 | 3.606 | 1 | 0.088 | 1.84 | 1.77 |
| Fr5–Pd8 | 3.645 | 1 | 0.086 | 1.86 | 1.79 |
| Fr4–Pd3 | 3.659 | 1 | 0.085 | 1.83 | 1.83 |
| Fr5–Pd3 | 3.684 | 1 | 0.084 | 1.84 | 1.84 |
| Fr4–Pd8 | 3.710 | 1 | 0.081 | 1.85 | 1.85 |
| Fr1–Pd1 | 3.722 | 1 | 0.077 | 1.86 | 1.86 |
| Fr3–Pd9 | 3.729 | 1 | 0.076 | 1.86 | 1.86 |
| Fr4–Pd2 | 3.799 | 1 | 0.073 | 1.90 | 1.90 |
| Fr5–Pd10 | 3.833 | 1 | 0.071 | 1.92 | 1.92 |
| Fr1–Fr6 | 4.352 | 1 | 0.026 | 2.18 | 2.18 |
| Fr2–Fr3 | 4.359 | 1 | 0.025 | 2.18 | 2.18 |
| Fr2–Fr5 | 4.409 | 1 | 0.024 | 2.20 | 2.20 |
| Fr4–Fr6 | 4.429 | 1 | 0.023 | 2.21 | 2.21 |
| Fr1–Fr4 | 4.500 | 1 | 0.022 | 2.25 | 2.25 |
| Fr3–Fr5 | 4.509 | 1 | 0.022 | 2.25 | 2.25 |

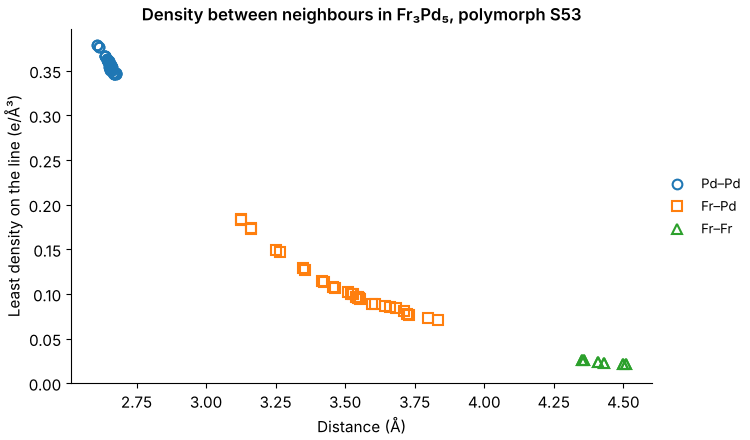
The least electron density on the straight line between each pair of neighbours, against their distance.

This is the density in e/Å³ along the densest contact of each pair of elements, against the share of the way from the first atom to the second.

| Share | Pd–Pd, 2.61 Å | Fr–Pd, 3.13 Å | Fr–Fr, 4.35 Å |
| --- | --- | --- | --- |
| 0.15 | 15.4 | 18.4 | 4.61 |
| 0.20 | 9.07 | 5.62 | 1.47 |
| 0.25 | 4.34 | 2.18 | 0.666 |
| 0.30 | 1.99 | 1.12 | 0.303 |
| 0.35 | 0.996 | 0.632 | 0.135 |
| 0.40 | 0.582 | 0.37 | 0.062 |
| 0.45 | 0.421 | 0.238 | 0.0332 |
| 0.50 | 0.379 | 0.186 | 0.0257 |
| 0.55 | 0.421 | 0.197 | 0.033 |
| 0.60 | 0.582 | 0.273 | 0.0617 |
| 0.65 | 0.996 | 0.46 | 0.135 |
| 0.70 | 1.99 | 0.925 | 0.302 |
| 0.75 | 4.34 | 2.13 | 0.665 |
| 0.80 | 9.07 | 5.31 | 1.47 |
| 0.85 | 15.4 | 11.8 | 4.61 |

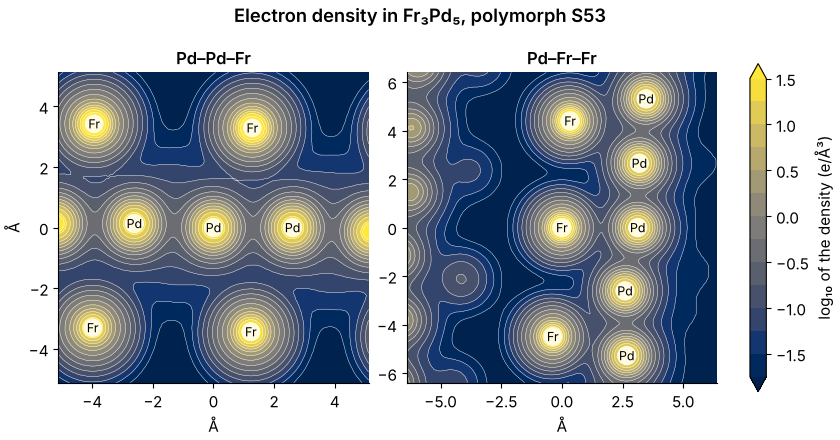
The density of all electrons in planes through Pd–Pd–Fr and Pd–Fr–Fr, with contours a quarter of a decade apart. Atoms within 0.35 Å of a plane are labelled.

The electron localisation function, ELF, is near 1 where electrons pair, 0.5 in a uniform gas, and near 0 between closed shells. It was found from the smooth valence orbitals on a grid of 32×60×70 points, so it is only qualitative near a nucleus, and means nothing inside the cores. These are its values along the same lines.

| Share | Pd–Pd | Fr–Pd | Fr–Fr |
| --- | --- | --- | --- |
| 0.25 | 0.59 | 0.89 | 0.87 |
| 0.30 | 0.45 | 0.88 | 0.79 |
| 0.35 | 0.31 | 0.79 | 0.60 |
| 0.40 | 0.23 | 0.57 | 0.23 |
| 0.45 | 0.21 | 0.28 | 0.04 |
| 0.50 | 0.21 | 0.13 | 0.02 |
| 0.55 | 0.21 | 0.14 | 0.04 |
| 0.60 | 0.23 | 0.21 | 0.23 |
| 0.65 | 0.31 | 0.28 | 0.59 |
| 0.70 | 0.46 | 0.38 | 0.79 |
| 0.75 | 0.59 | 0.52 | 0.87 |

| Pair | Mean ELF where the density is least |
| --- | --- |
| Pd–Pd | 0.21 |
| Fr–Pd | 0.09 |
| Fr–Fr | 0.02 |

Its maxima above 0.6 that lie over 0.45 Å from every nucleus mark bonding pairs, lone pairs, or the closed outer shell of an anion or a cation. One this close to a heavy atom can lie inside its core. In a void with almost no density the function is unreliable. This is the highest beside each site.

| Nearest site | ELF | Fractional position | Distance (Å) | Next nearest | Its distance (Å) |
| --- | --- | --- | --- | --- | --- |
| Fr4 | 0.90 | 0.500 0.750 0.786 | 0.87 | Pd7 | 3.02 |
| Fr5 | 0.90 | 0.000 0.217 0.743 | 0.86 | Pd4 | 2.86 |
| Fr3 | 0.90 | 0.469 0.217 0.286 | 0.86 | Pd1 | 2.79 |
| Fr2 | 0.90 | 0.656 0.217 0.071 | 0.86 | Pd5 | 2.74 |
| Fr6 | 0.90 | 0.156 0.750 0.114 | 0.85 | Pd6 | 2.87 |
| Fr1 | 0.90 | 0.031 0.750 0.457 | 0.86 | Pd3 | 2.93 |
| Pd3 | 0.67 | 0.312 0.517 0.543 | 0.53 | Pd8 | 2.34 |
| Pd8 | 0.67 | 0.812 0.433 0.529 | 0.51 | Pd3 | 2.31 |
| Pd10 | 0.67 | 0.281 0.433 0.886 | 0.50 | Pd4 | 2.28 |
| Pd2 | 0.67 | 0.781 0.533 0.900 | 0.53 | Pd7 | 2.39 |
| Pd6 | 0.67 | 0.094 0.483 0.143 | 0.51 | Pd5 | 2.31 |
| Pd1 | 0.67 | 0.531 0.533 0.329 | 0.51 | Pd9 | 2.32 |
| Pd5 | 0.67 | 0.594 0.467 0.143 | 0.53 | Pd1 | 2.31 |
| Pd9 | 0.67 | 0.875 0.417 0.286 | 0.51 | Pd5 | 2.30 |
| Pd4 | 0.67 | 0.062 0.550 0.757 | 0.51 | Pd2 | 2.41 |
| Pd7 | 0.67 | 0.562 0.400 0.686 | 0.52 | Pd8 | 2.39 |

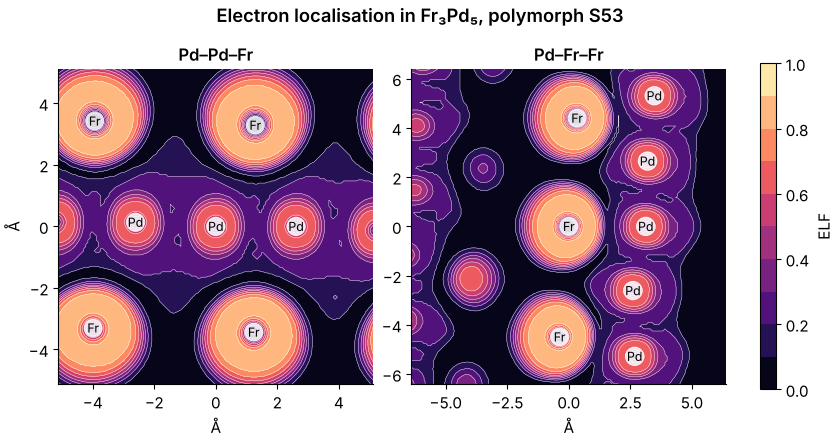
The electron localisation function of the valence electrons in planes through Pd–Pd–Fr and Pd–Fr–Fr. Atoms within 0.35 Å of a plane are labelled, and values inside their cores mean nothing. Any specks or ragged edges where the density is low are numerical noise.

VASP averages an electron's electrostatic energy in the smooth density over a small sphere round each nucleus. Between atoms of one element, a lower energy tends to bind the core electrons more tightly. It isn't a core level, which also feels exchange and correlation, and the true shape of the atom's own shells inside its sphere. So calculated core levels can split by more or less. These are VASP's values in eV, with the atoms in order of atomic number.

```
 average (electrostatic) potential at core
       1 -98.5898       2 -98.5707       3 -98.5612       4 -98.6068       5 -98.5692
       6 -98.5736       7 -98.6079       8 -98.5592       9 -98.5866      10 -98.5717
      11 -57.1762      12 -57.1856      13 -57.1765      14 -57.1625      15 -57.1662
      16 -57.1814
```

| Site | Energy at the core (eV) | Below the element's mean (eV) | Madelung potential of the Bader charges (V) |
| --- | --- | --- | --- |
| Fr1 | -57.176 | 0.00 | -2.99 |
| Fr2 | -57.186 | +0.01 | -2.99 |
| Fr3 | -57.176 | 0.00 | -2.99 |
| Fr4 | -57.163 | -0.01 | -3.01 |
| Fr5 | -57.166 | -0.01 | -2.99 |
| Fr6 | -57.181 | +0.01 | -2.98 |
| Pd1 | -98.590 | +0.01 | -2.14 |
| Pd2 | -98.571 | -0.01 | -2.25 |
| Pd3 | -98.561 | -0.02 | -2.25 |
| Pd4 | -98.607 | +0.03 | -2.08 |
| Pd5 | -98.569 | -0.01 | -2.25 |
| Pd6 | -98.574 | -0.01 | -2.23 |
| Pd7 | -98.608 | +0.03 | -2.06 |
| Pd8 | -98.559 | -0.02 | -2.25 |
| Pd9 | -98.587 | +0.01 | -2.16 |
| Pd10 | -98.572 | -0.01 | -2.27 |

The Madelung potentials are Ewald sums over point charges at the other nuclei. A higher one binds electrons more tightly, but it leaves out the atom's own charge and the shapes of its neighbours, so it need not follow small shifts. Their energy, E = ½ Σ qV, is -0.09 eV per atom with the Bader charges.
